# Isotope shifts of the vibrations: Ba2Ge3Br16, polymorph S1

The nominal charges in Ba2Ge3Br16 are Ba +2, Ge +4 and Br -1.

The modes are from r²SCAN+rVV10, in our DFT code.

Changing an isotope changes the masses and leaves the force constants alone, so the shifts show which atoms each line belongs to. The dynamical matrix was built again from the force constants that were calculated for the vibrations at Γ, with each of the elements below in turn given another mass, and modes were paired by the overlap of their eigenvectors. A star marks a pair whose squared overlap is under 0.7, where the new mass mixes neighbouring modes and the shift means little. The masses are physical constants.

| Element | Usual mass (amu) | Substituted mass (amu) |
| --- | --- | --- |
| Ge | 72.630 | 75.921 |
| Br | 79.904 | 80.916 |
| Ba | 137.327 | 133.905 |

| cm⁻¹ | Symmetry | Ge's share (%), and shift with ⁷⁶Ge (cm⁻¹) | Br's share (%), and shift with ⁸¹Br (cm⁻¹) | Ba's share (%), and shift with ¹³⁴Ba (cm⁻¹) |
| --- | --- | --- | --- | --- |
| 11.5 | A | 9, -0.02 | 70, -0.05 | 20, 0.03 |
| 14.2 | A | 14, -0.05 | 77, -0.07 | 9, 0.02 |
| 18.1 | A | 16, -0.07 | 81, -0.09 | 3, 0.01 |
| 20.6 | A | 11, -0.05 | 72, -0.09 | 17, 0.04 |
| 24.6 | A | 12, -0.07 | 85, -0.13 | 3, 0.01 |
| 25.2 | A | 4, -0.02 | 95, -0.15 | 0, 0.00 |
| 26.4 | A | 5, -0.03 | 89, -0.15 | 6, 0.02 |
| 26.9 | A | 6, -0.04 | 93, -0.16 | 1, 0.00 |
| 27.1 | A | 10, -0.06 | 86, -0.15 | 5, 0.02 |
| 27.7 | A | 8, -0.05 | 82, -0.14 | 9, 0.03 |
| 28.7 | A | 11, -0.07 | 84, -0.15 | 5, 0.02 |
| 29.7 | A | 14, -0.09 | 79, -0.15 | 8, 0.03 |
| 31.2 | A | 7, -0.05 | 90, -0.18 | 4, 0.01 |
| 31.3 | A | 8, -0.06 | 89, -0.18 | 3, 0.01 |
| 31.7 | A | 8, -0.05 | 90, -0.18 | 2, 0.01 |
| 32.5 | A | 13, -0.10 | 83, -0.17 | 4, 0.02 |
| 33.1 | A | 18, -0.13 | 80, -0.17 | 2, 0.01 |
| 33.9 | A | 14, -0.11 | 86, -0.18 | 0, 0.00 |
| 34.2 | A | 18, -0.13 | 80, -0.17 | 2, 0.01 |
| 35.9 | A | 4, -0.04 | 90, -0.20 | 5, 0.02 |
| 36.3 | A | 4, -0.03 | 95, -0.22 | 1, 0.01 |
| 37.2 | A | 10, -0.09 | 87, -0.20 | 3, 0.01 |
| 37.5 | A | 4, -0.04 | 94, -0.22 | 1, 0.01 |
| 38.0 | A | 5, -0.05 | 92, -0.22 | 3, 0.01 |
| 38.6 | A | 5, -0.04 | 92, -0.22 | 4, 0.02 |
| 39.0 | A | 7, -0.06 | 90, -0.22 | 3, 0.01 |
| 39.6 | A | 12, -0.11 | 85, -0.21 | 3, 0.02 |
| 41.5 | A | 12, -0.11 | 87, -0.23 | 1, 0.01 |
| 42.0 | A | 2, -0.02 | 97, -0.26 | 1, 0.00 |
| 42.9 | A | 8, -0.08 | 85, -0.23 | 7, 0.03 |
| 44.2 | A | 2, -0.02 | 97, -0.27 | 1, 0.00 |
| 45.8 | A | 2, -0.02 | 94, -0.27 | 4, 0.02 |
| 48.3 | A | 9, -0.10 | 77, -0.23 | 13, 0.08 |
| 48.9 | A | 11, -0.12 | 87, -0.27 | 2, 0.01 |
| 51.4 | A | 9, -0.11 | 82, -0.27 | 9, 0.06 |
| 53.5 | A | 2, -0.03 | 75, -0.25 | 22, 0.15 |
| 55.8 | A | 2, -0.02 | 48, -0.17 | 50, 0.35 |
| 56.3 | A | 2, -0.03 | 49, -0.17 | 49, 0.35 |
| 57.6 | A | 3, -0.04 | 91, -0.33 | 6, 0.06 |
| 61.3 | A | 0, 0.00 | 67, -0.26 | 33, 0.25 |
| 62.6 | A | 2, -0.03 | 67, -0.26 | 31, 0.24 |
| 65.4 | A | 1, -0.01 | 33, -0.14 | 66, 0.54 |
| 69.1 | A | 0, 0.00 | 28, -0.09 | 72, 0.68 |
| 69.3 | A | 1, -0.01 | 84, -0.40 | 15, 0.08 |
| 72.2 | A | 0, 0.00 | 73, -0.33 | 27, 0.24 |
| 72.8 | A | 0, 0.00 | 99, -0.45 | 0, 0.01 |
| 74.6 | A | 0, 0.00 | 100, -0.47 | 0, 0.00 |
| 74.8 | A | 0, -0.01 | 96, -0.45 | 3, 0.03 |
| 77.5 | A | 0, 0.00 | 92, -0.45 | 7, 0.07 |
| 78.9 | A | 0, 0.00 | 89, -0.44 | 11, 0.10 |
| 79.1 | A | 0, 0.00 | 93, -0.46 | 7, 0.06 |
| 79.7 | A | 0, -0.01 | 75, -0.36* | 25, 0.28 |
| 79.7 | A | 0, -0.01 | 84, -0.44* | 15, 0.14 |
| 81.3 | A | 1, -0.01 | 98, -0.50 | 1, 0.01 |
| 82.5 | A | 0, -0.01 | 97, -0.50 | 3, 0.03 |
| 83.2 | A | 0, 0.00 | 78, -0.41 | 22, 0.22 |
| 83.6 | A | 0, -0.01 | 98, -0.51 | 2, 0.02 |
| 84.3 | A | 0, -0.01 | 97, -0.51 | 2, 0.02 |
| 85.6 | A | 1, -0.01 | 97, -0.52 | 3, 0.03 |
| 86.0 | A | 1, -0.01 | 97, -0.52 | 2, 0.03 |
| 86.6 | A | 0, -0.01 | 98, -0.53 | 1, 0.01 |
| 87.6 | A | 0, -0.01 | 91, -0.50 | 9, 0.09 |
| 89.7 | A | 1, -0.01 | 79, -0.44 | 20, 0.23 |
| 89.9 | A | 1, -0.02 | 66, -0.38 | 33, 0.37 |
| 91.3 | A | 1, -0.02 | 82, -0.47 | 17, 0.20 |
| 93.8 | A | 1, -0.01 | 98, -0.58 | 1, 0.01 |
| 98.9 | A | 1, -0.02 | 70, -0.43 | 29, 0.38 |
| 99.5 | A | 1, -0.02 | 76, -0.47 | 24, 0.30 |
| 104.4 | A | 2, -0.04 | 91, -0.60 | 7, 0.09 |
| 105.3 | A | 4, -0.12 | 94, -0.62 | 2, 0.03 |
| 106.6 | A | 18, -0.43 | 80, -0.54 | 2, 0.02 |
| 107.1 | A | 10, -0.31* | 80, -0.54 | 10, 0.10 |
| 107.2 | A | 15, -0.27* | 80, -0.54 | 6, 0.11 |
| 108.4 | A | 19, -0.45 | 79, -0.54 | 2, 0.03 |
| 108.8 | A | 19, -0.45 | 79, -0.54 | 2, 0.03 |
| 109.2 | A | 17, -0.42 | 79, -0.54 | 4, 0.05 |
| 109.6 | A | 16, -0.39 | 84, -0.58 | 0, 0.00 |
| 109.9 | A | 16, -0.39 | 83, -0.57 | 2, 0.02 |
| 110.8 | A | 16, -0.39 | 82, -0.57 | 2, 0.03 |
| 111.0 | A | 15, -0.38 | 81, -0.57 | 3, 0.04 |
| 111.2 | A | 16, -0.39 | 82, -0.58 | 2, 0.02 |
| 111.7 | A | 16, -0.39 | 83, -0.58 | 2, 0.02 |
| 112.1 | A | 16, -0.39 | 83, -0.59 | 1, 0.02 |
| 112.9 | A | 13, -0.33 | 77, -0.54 | 10, 0.16 |
| 113.1 | A | 17, -0.43 | 83, -0.59 | 0, 0.00 |
| 114.0 | A | 5, -0.13 | 55, -0.39 | 40, 0.57 |
| 117.2 | A | 17, -0.43 | 79, -0.59 | 4, 0.05 |
| 118.5 | A | 14, -0.38 | 80, -0.60 | 5, 0.08 |
| 119.0 | A | 10, -0.30 | 64, -0.50 | 26, 0.25 |
| 119.2 | A | 14, -0.37 | 75, -0.56 | 10, 0.19 |
| 119.8 | A | 8, -0.17 | 62, -0.45 | 30, 0.61 |
| 125.4 | A | 1, -0.03 | 70, -0.55 | 29, 0.46 |
| 126.0 | A | 0, -0.01 | 62, -0.49 | 38, 0.61 |
| 128.7 | A | 0, -0.01 | 77, -0.62 | 22, 0.37 |
| 132.0 | A | 0, 0.00 | 94, -0.77 | 6, 0.11 |
| 132.8 | A | 1, -0.03 | 79, -0.66 | 20, 0.33 |
| 133.3 | A | 0, -0.01 | 94, -0.78 | 6, 0.12 |
| 135.7 | A | 0, 0.00 | 52, -0.44 | 48, 0.84 |
| 138.6 | A | 0, -0.01 | 63, -0.54 | 37, 0.66 |
| 220.2 | A | 0, -0.01 | 100, -1.38 | 0, 0.00 |
| 220.7 | A | 0, -0.01 | 100, -1.38 | 0, 0.00 |
| 221.6 | A | 0, -0.01 | 100, -1.39 | 0, 0.00 |
| 222.0 | A | 0, -0.01 | 100, -1.39 | 0, 0.00 |
| 225.5 | A | 0, 0.00 | 100, -1.41 | 0, 0.00 |
| 225.7 | A | 0, 0.00 | 100, -1.42 | 0, 0.00 |
| 306.4 | A | 60, -4.03 | 39, -0.76 | 0, 0.00 |
| 308.0 | A | 61, -4.10 | 39, -0.75 | 0, 0.00 |
| 309.1 | A | 60, -4.06 | 40, -0.77 | 0, 0.00 |
| 310.2 | A | 61, -4.12 | 39, -0.76 | 0, 0.00 |
| 311.2 | A | 62, -4.18 | 38, -0.75 | 0, 0.00 |
| 311.9 | A | 61, -4.14 | 39, -0.76 | 0, 0.00 |
| 314.7 | A | 62, -4.24 | 38, -0.75 | 0, 0.00 |
| 315.5 | A | 61, -4.22 | 39, -0.76 | 0, 0.00 |
| 316.1 | A | 61, -4.23 | 39, -0.76 | 0, 0.00 |
| 319.5 | A | 62, -4.34 | 38, -0.75 | 0, 0.00 |
| 320.1 | A | 62, -4.32 | 38, -0.76 | 0, 0.00 |
| 320.3 | A | 62, -4.32 | 38, -0.76 | 0, 0.00 |
| 321.3 | A | 62, -4.32 | 38, -0.77 | 0, 0.00 |
| 321.7 | A | 62, -4.32 | 38, -0.77 | 0, 0.00 |
| 326.7 | A | 62, -4.39 | 38, -0.78 | 0, 0.00 |
| 328.2 | A | 62, -4.42 | 38, -0.78 | 0, 0.00 |
| 329.8 | A | 63, -4.54 | 37, -0.76 | 0, 0.00 |
| 332.9 | A | 63, -4.61 | 37, -0.76 | 0, 0.00 |

For a small change of mass, or a mode that the element dominates, and unless the mode mixes with a near one of its own symmetry, a shift is close to ω[√(1 − s(1 − m/m′)) − 1], where m and m′ are the two masses and s is the element's share of the kinetic energy. That is exact for a diatomic molecule, and for any mode to first order in the change of mass. For the mode at 333 cm⁻¹ (A) with ⁷⁶Ge that is 332.9 × [√(1 − 0.635 × 0.0434) − 1] = -4.61 cm⁻¹, against -4.61 from the whole matrix. The shifts are harmonic, and leave out the change of volume and the disorder of a mixture of isotopes.

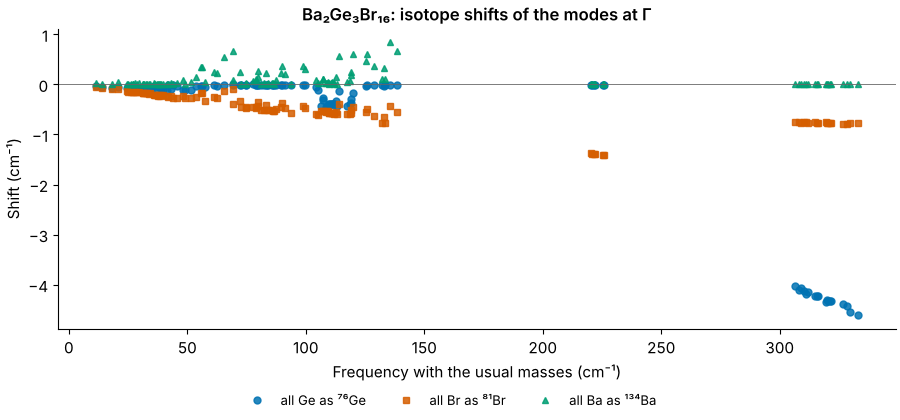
How far each real mode at Γ of polymorph S1 of Ba2Ge3Br16 moves when all atoms of one element are given another isotope's mass.
